# Thermoelectric transport: CsNa5O3, polymorph S1

The bands are VASP's, in r²SCAN, with a Hubbard U where the polymorph has one.

The nominal charges in CsNa5O3 are Cs +1, Na +1 and O -2.

## Thermoelectric transport in CsNa5O3 (S1)

The values are those of state S1, which stands for the polymorph. The bands, and any rates of scattering, are those of the calculation of the carriers.

### From the bands alone

The Seebeck coefficient S is the mean entropy that a carrier takes with it, over its charge. It depends on how the time between collisions changes with energy, and not on its size, so with few carriers, all of one kind, the bands nearly settle it. Rigid bands are filled to each doping. Two simple models show how much it hangs on the scattering: one time for all carriers, and a rate in proportion to the density of states, as sound waves give. σ/τ is the conductivity for each second of that one time. A mean S is tr(σS)/tr σ, in which each direction counts by its conductivity, so off-diagonal terms can put it outside the three entries shown. The second model's rate can turn the sign of S, which is that model's doing and no prediction. Where heat excites about as many carriers as the doping gives, electrons and holes cancel in S, which then hangs on the gap and on the ratio of their times.

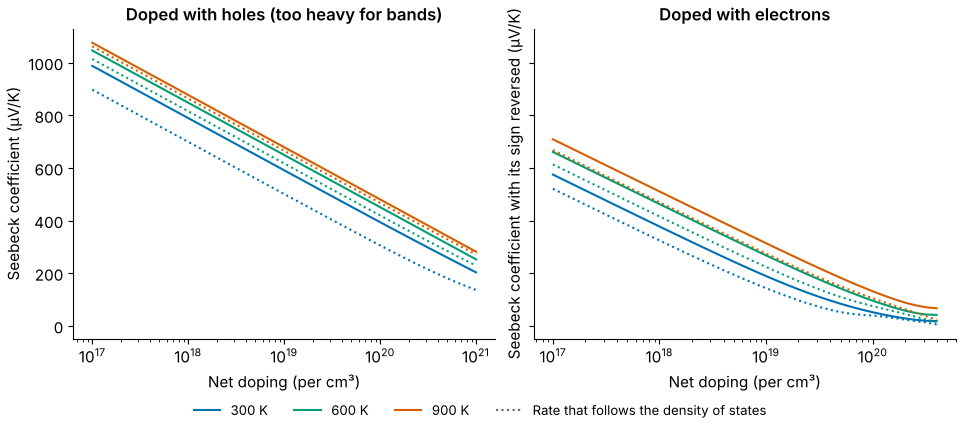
The Seebeck coefficient of CsNa5O3 (S1) from its bands alone, for grains side by side. Solid lines give every carrier the same time between collisions, and dotted ones a rate of scattering in proportion to the density of states. Where the carriers are too heavy for bands, the values are only formal.

With holes, which are too heavy for band transport, so that these are formal values, BoltzTraP2's sums give the following, with S in μV/K:

| T (K) | Net doping per cm³ | Fermi level into the band (eV) | S xx | S yy | S zz | Mean S | Mean S in the second model | σ/τ (S/(m s)) |
| --- | --- | --- | --- | --- | --- | --- | --- | --- |
| 300 | 10¹⁷ | −0.231 | +988 | +988 | +947 | +988 | +898 | 4.95×10¹⁴ |
| 300 | 3×10¹⁷ | −0.203 | +893 | +893 | +852 | +893 | +803 | 1.49×10¹⁵ |
| 300 | 10¹⁸ | −0.171 | +790 | +790 | +748 | +790 | +699 | 4.95×10¹⁵ |
| 300 | 3×10¹⁸ | −0.143 | +695 | +695 | +654 | +695 | +605 | 1.49×10¹⁶ |
| 300 | 10¹⁹ | −0.112 | +591 | +591 | +550 | +591 | +501 | 4.95×10¹⁶ |
| 300 | 3×10¹⁹ | −0.083 | +497 | +497 | +456 | +497 | +407 | 1.48×10¹⁷ |
| 300 | 10²⁰ | −0.052 | +394 | +394 | +353 | +394 | +306 | 4.91×10¹⁷ |
| 300 | 3×10²⁰ | −0.022 | +302 | +302 | +263 | +302 | +218 | 1.45×10¹⁸ |
| 300 | 10²¹ | +0.015 | +203 | +203 | +174 | +203 | +136 | 4.61×10¹⁸ |
| 600 | 10¹⁷ | −0.526 | +1046 | +1046 | +1073 | +1046 | +1014 | 3.38×10¹⁴ |
| 600 | 3×10¹⁷ | −0.470 | +952 | +952 | +978 | +952 | +919 | 1.01×10¹⁵ |
| 600 | 10¹⁸ | −0.407 | +848 | +848 | +875 | +848 | +816 | 3.38×10¹⁵ |
| 600 | 3×10¹⁸ | −0.350 | +753 | +753 | +780 | +753 | +721 | 1.01×10¹⁶ |
| 600 | 10¹⁹ | −0.288 | +649 | +649 | +676 | +650 | +617 | 3.38×10¹⁶ |
| 600 | 3×10¹⁹ | −0.231 | +555 | +555 | +582 | +555 | +523 | 1.01×10¹⁷ |
| 600 | 10²⁰ | −0.169 | +451 | +451 | +479 | +451 | +420 | 3.36×10¹⁷ |
| 600 | 3×10²⁰ | −0.111 | +356 | +356 | +386 | +356 | +327 | 9.98×10¹⁷ |
| 600 | 10²¹ | −0.044 | +253 | +253 | +290 | +253 | +229 | 3.21×10¹⁸ |
| 900 | 10¹⁷ | −0.836 | +1076 | +1076 | +1221 | +1076 | +1062 | 2.59×10¹⁴ |
| 900 | 3×10¹⁷ | −0.751 | +981 | +981 | +1127 | +981 | +968 | 7.76×10¹⁴ |
| 900 | 10¹⁸ | −0.658 | +877 | +877 | +1023 | +877 | +864 | 2.59×10¹⁵ |
| 900 | 3×10¹⁸ | −0.572 | +783 | +783 | +928 | +783 | +769 | 7.76×10¹⁵ |
| 900 | 10¹⁹ | −0.479 | +679 | +679 | +825 | +679 | +665 | 2.59×10¹⁶ |
| 900 | 3×10¹⁹ | −0.394 | +584 | +584 | +730 | +584 | +571 | 7.75×10¹⁶ |
| 900 | 10²⁰ | −0.300 | +480 | +480 | +627 | +481 | +467 | 2.58×10¹⁷ |
| 900 | 3×10²⁰ | −0.214 | +386 | +386 | +534 | +386 | +373 | 7.67×10¹⁷ |
| 900 | 10²¹ | −0.116 | +282 | +282 | +436 | +282 | +271 | 2.49×10¹⁸ |

With four different tenths of the k-points left out of the fit, the mean S at 300 K and 10¹⁹ holes per cm³ is +591.3, +591.2, +591.3 and +591.5.

With electrons, BoltzTraP2's sums give the following, with S in μV/K:

| T (K) | Net doping per cm³ | Fermi level into the band (eV) | S xx | S yy | S zz | Mean S | Mean S in the second model | σ/τ (S/(m s)) |
| --- | --- | --- | --- | --- | --- | --- | --- | --- |
| 300 | 10¹⁷ | −0.108 | −580 | −580 | −562 | −575 | −521 | 6.57×10¹⁵ |
| 300 | 3×10¹⁷ | −0.080 | −486 | −486 | −468 | −480 | −427 | 1.97×10¹⁶ |
| 300 | 10¹⁸ | −0.048 | −383 | −383 | −364 | −378 | −325 | 6.55×10¹⁶ |
| 300 | 3×10¹⁸ | −0.017 | −291 | −291 | −271 | −285 | −234 | 1.96×10¹⁷ |
| 300 | 10¹⁹ | +0.023 | −195 | −195 | −173 | −189 | −143 | 6.43×10¹⁷ |
| 300 | 3×10¹⁹ | +0.075 | −121 | −121 | −89 | −113 | −75 | 1.84×10¹⁸ |
| 300 | 10²⁰ | +0.171 | −60 | −60 | −8 | −52 | −39 | 5.22×10¹⁸ |
| 300 | 3×10²⁰ | +0.374 | −21 | −21 | +4 | −20 | −14 | 1.24×10¹⁹ |
| 600 | 10¹⁷ | −0.274 | −672 | −672 | −624 | −661 | −614 | 5.91×10¹⁵ |
| 600 | 3×10¹⁷ | −0.217 | −578 | −578 | −529 | −566 | −519 | 1.77×10¹⁶ |
| 600 | 10¹⁸ | −0.154 | −474 | −474 | −425 | −463 | −416 | 5.90×10¹⁶ |
| 600 | 3×10¹⁸ | −0.095 | −380 | −380 | −331 | −369 | −323 | 1.76×10¹⁷ |
| 600 | 10¹⁹ | −0.027 | −279 | −279 | −228 | −268 | −224 | 5.80×10¹⁷ |
| 600 | 3×10¹⁹ | +0.046 | −192 | −192 | −134 | −180 | −142 | 1.68×10¹⁸ |
| 600 | 10²⁰ | +0.162 | −105 | −105 | −37 | −96 | −75 | 4.99×10¹⁸ |
| 600 | 3×10²⁰ | +0.370 | −45 | −45 | −29 | −44 | −27 | 1.23×10¹⁹ |
| 900 | 10¹⁷ | −0.460 | −721 | −721 | −659 | −709 | −668 | 5.39×10¹⁵ |
| 900 | 3×10¹⁷ | −0.374 | −626 | −626 | −564 | −614 | −573 | 1.62×10¹⁶ |
| 900 | 10¹⁸ | −0.281 | −522 | −522 | −460 | −511 | −470 | 5.39×10¹⁶ |
| 900 | 3×10¹⁸ | −0.194 | −428 | −428 | −366 | −416 | −376 | 1.61×10¹⁷ |
| 900 | 10¹⁹ | −0.096 | −325 | −325 | −262 | −314 | −275 | 5.32×10¹⁷ |
| 900 | 3×10¹⁹ | +0.003 | −234 | −234 | −169 | −223 | −188 | 1.55×10¹⁸ |
| 900 | 10²⁰ | +0.143 | −140 | −140 | −74 | −131 | −105 | 4.77×10¹⁸ |
| 900 | 3×10²⁰ | +0.361 | −71 | −71 | −80 | −72 | −40 | 1.23×10¹⁹ |

With four different tenths of the k-points left out of the fit, the mean S at 300 K and 10¹⁹ electrons per cm³ is −189.2, −189.2, −189.3 and −189.1.

### With calculated scattering

The power factor S²σ needs the time between collisions, which the calculation of the mobility gave state by state. The figure of merit is zT = S²σT/(κₑ + κₗ), where κₑ is the heat that the carriers conduct and κₗ the lattice's. The means are for grains side by side, which is the most that a polycrystal can conduct. In their Seebeck coefficient each direction counts by its conductivity, whereas AMSET's printout, shown with the mobility, has the plain mean. By convention here, the highest power factor is sought only where the Seebeck coefficient is at least 100 μV/K in size, and the highest zT at any doping. L = κₑ/σT is the Lorenz number, which tends to π²k²/3e² in a metal. The lattice's conductivity is the polymorph's mean from its phonons in the learned potential, with that calculation's limits, which grow when it is hot: 3.0 W/(m K) at 300 K, 1.8 W/(m K) at 600 K and 1.4 W/(m K) at 900 K.

With electrons at 300 K, the tensors that AMSET returned give:

| Electrons per cm³ | σ (S/cm) | S (μV/K) | S²σ (μW/(cm K²)) | κₑ (W/(m K)) | L (10⁻⁸ V²/K²) | zT |
| --- | --- | --- | --- | --- | --- | --- |
| 3×10¹⁷ | 0.823 | −436 | 0.156 | 3.88×10⁻⁴ | 1.57 | 0.0016 |
| 10¹⁸ | 2.60 | −337 | 0.296 | 0.00126 | 1.61 | 0.0030 |
| 3×10¹⁸ | 7.19 | −251 | 0.453 | 0.00364 | 1.69 | 0.0045 |
| 10¹⁹ | 20.7 | −168 | 0.584 | 0.0112 | 1.80 | 0.0058 |
| 3×10¹⁹ | 53.4 | −105 | 0.587 | 0.0305 | 1.90 | 0.0058 |
| 10²⁰ | 143 | −58 | 0.481 | 0.0896 | 2.08 | 0.0047 |

The power factor peaks, between those rows, at 0.601 μW/(cm K²), with 1.6×10¹⁹ electrons per cm³ and S = −139 μV/K. The coarser mesh gives 0.618. The figure of merit peaks, between those rows, at 0.00598, with 1.6×10¹⁹ electrons per cm³ and S = −139 μV/K. The coarser mesh gives 0.00615. The best row has zT = 5.84×10⁻⁵ W/(m K²) × 300 K / (0.0112 + 3.00) W/(m K) = 0.0058.

With electrons at 600 K, the tensors that AMSET returned give:

| Electrons per cm³ | σ (S/cm) | S (μV/K) | S²σ (μW/(cm K²)) | κₑ (W/(m K)) | L (10⁻⁸ V²/K²) | zT |
| --- | --- | --- | --- | --- | --- | --- |
| 3×10¹⁷ | 0.289 | −554 | 0.0888 | 2.98×10⁻⁴ | 1.72 | 0.0029 |
| 10¹⁸ | 0.953 | −452 | 0.194 | 9.85×10⁻⁴ | 1.72 | 0.0064 |
| 3×10¹⁸ | 2.80 | −360 | 0.362 | 0.00291 | 1.73 | 0.012 |
| 10¹⁹ | 8.92 | −263 | 0.615 | 0.00944 | 1.76 | 0.020 |
| 3×10¹⁹ | 24.8 | −181 | 0.813 | 0.0272 | 1.83 | 0.026 |
| 10²⁰ | 73.6 | −106 | 0.828 | 0.0872 | 1.97 | 0.026 |

The power factor peaks, between those rows, at 0.863 μW/(cm K²), with 5.9×10¹⁹ electrons per cm³ and S = −137 μV/K. The coarser mesh gives 0.869. The figure of merit peaks, between those rows, at 0.0275, with 5.3×10¹⁹ electrons per cm³ and S = −143 μV/K. The coarser mesh gives 0.0277. The best row has zT = 8.13×10⁻⁵ W/(m K²) × 600 K / (0.0272 + 1.83) W/(m K) = 0.026.

With electrons at 900 K, the tensors that AMSET returned give:

| Electrons per cm³ | σ (S/cm) | S (μV/K) | S²σ (μW/(cm K²)) | κₑ (W/(m K)) | L (10⁻⁸ V²/K²) | zT |
| --- | --- | --- | --- | --- | --- | --- |
| 3×10¹⁷ | 0.176 | −613 | 0.0661 | 2.72×10⁻⁴ | 1.72 | 0.0042 |
| 10¹⁸ | 0.583 | −510 | 0.152 | 9.02×10⁻⁴ | 1.72 | 0.0096 |
| 3×10¹⁸ | 1.73 | −416 | 0.300 | 0.00269 | 1.72 | 0.019 |
| 10¹⁹ | 5.63 | −316 | 0.563 | 0.00884 | 1.74 | 0.035 |
| 3×10¹⁹ | 16.2 | −229 | 0.847 | 0.0261 | 1.79 | 0.052 |
| 10²⁰ | 49.8 | −143 | 1.01 | 0.0872 | 1.95 | 0.060 |
| 3×10²⁰ | 140 | −80 | 0.904 | 0.289 | 2.29 | 0.047 |

The power factor peaks, between those rows, at 1.02 μW/(cm K²), with 1.3×10²⁰ electrons per cm³ and S = −128 μV/K. The coarser mesh gives 1.02. The figure of merit peaks, between those rows, at 0.0603, with 9.5×10¹⁹ electrons per cm³ and S = −146 μV/K. The coarser mesh gives 0.0603. The best row has zT = 1.01×10⁻⁴ W/(m K²) × 900 K / (0.0872 + 1.43) W/(m K) = 0.060.

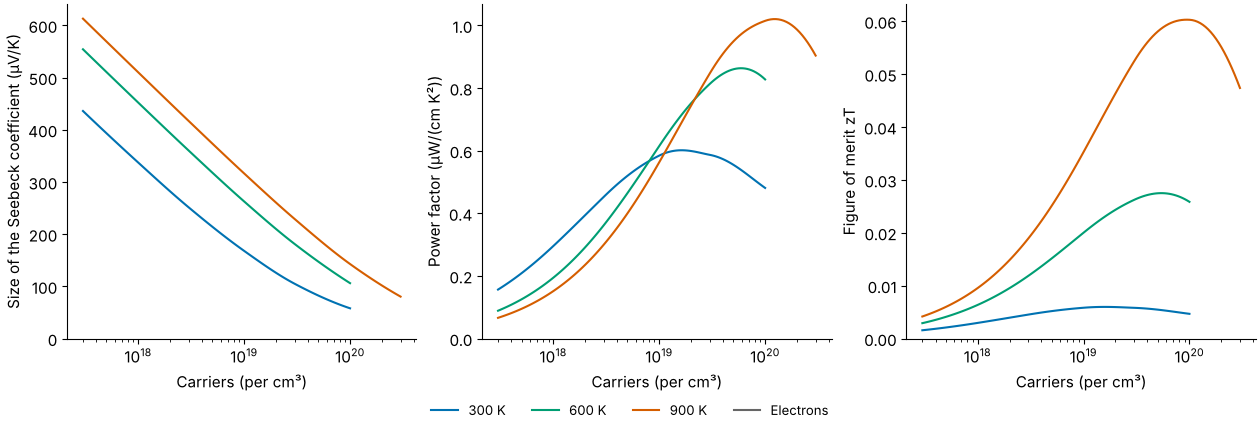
The Seebeck coefficient, power factor and figure of merit of CsNa5O3 (S1) against doping, for grains side by side, with calculated scattering rates. Each curve ends at 10²¹ per cm³, or sooner where the Fermi level lies too deep in the band for these sums.

### Limits

The error bar on a Seebeck coefficient from the bands alone is its largest change when a tenth of the k-points is left out of the fit. An error bar on a value with calculated scattering is its change on a coarser mesh. That covers the sampling alone, and not the functional or the model. The electrons' coupling to polar phonons is α = 3.0, and AMSET's rates are only of the first order in it, so their mobility from the Boltzmann equation is rough. Two of the holes' bands meet within 0.1 eV of the edge. The series rounds such a crossing, which can move the mass by more than its error bar. No power factor is given for holes. The holes' conductivity mass is over 3 electron masses, so they would go only about an atomic spacing between collisions, and band transport doesn't describe them. The holes are so heavy that they may hop, and the Seebeck coefficient of a band then doesn't apply. The error bar on zT also has that of the lattice's conductivity, 11% at 300 K and taken as the same share when hot, added in quadrature. A power factor is only as good as the mobility, whose limits it shares, and so is zT. The bands are taken as rigid, and as they are at 0 K. Whether the crystal can be doped so far, or survives these temperatures, isn't decided here.
